# Phonon polaritons: Ca3Sc2P4O16, polymorph F1

The nominal charges in Ca3Sc2P4O16 are Ca +2, Sc +3, P +5 and O -2.

The state of this polymorph that was run is F1-1.

The modes are from r²SCAN+rVV10, and the response to a field from r²SCAN, in our DFT code.

Light and a polar vibration of the same frequency mix into a phonon polariton. Its wave vector is k = 2πν√ε(ν), where ε(ν) is ε∞ plus each mode's S/(ν₀² − ν²). The strengths S follow from the Born charges and the modes, and are printed in the log of the infrared spectrum.

With ε∞ of 2.887, 2.901 and 2.939 along x, y and z, and without damping, these give the following. A dash marks a negative permittivity, at which no wave travels. Only the diagonal is used, which is approximate in a crystal of this low symmetry.

| cm⁻¹ | ε xx | ε yy | ε zz | k/2π along x, y, z's fields (cm⁻¹) |
| --- | --- | --- | --- | --- |
| 20.4 | 10.05 | 8.90 | 9.07 | 65 61 61 |
| 40.4 | 11.57 | 9.16 | 9.30 | 137 122 123 |
| 60.4 | 6.80 | 9.28 | 9.82 | 158 184 189 |
| 80.4 | 5.81 | -1.99 | 10.81 | 194 – 264 |
| 100.4 | 9.04 | 10.62 | 6.28 | 302 327 252 |
| 120.4 | 13.49 | 13.37 | 9.11 | 442 440 363 |
| 140.4 | 11.47 | 20.23 | 36.94 | 476 631 853 |
| 160.4 | 10.02 | 14.73 | -14.81 | 508 616 – |
| 180.4 | 13.54 | 11.09 | 12.73 | 664 601 644 |
| 200.4 | 14.66 | 9.28 | 3.80 | 767 611 391 |
| 220.4 | -3.85 | 6.78 | 0.36 | – 574 132 |
| 240.4 | 4.31 | 6.23 | 11.41 | 499 600 812 |
| 260.4 | -9.06 | -11.63 | 8.51 | – – 760 |
| 280.4 | 9.15 | -38.85 | 16.02 | 848 – 1122 |
| 300.4 | 13.23 | 2.74 | 7.80 | 1093 498 839 |
| 320.4 | -2.47 | 9.89 | 33.47 | – 1007 1854 |
| 340.4 | -88.60 | -30.95 | -172.73 | – – – |
| 360.4 | -5.12 | 3.52 | -4.46 | – 676 – |
| 380.4 | 1.46 | 81.81 | 11.94 | 460 3441 1315 |
| 400.4 | 0.70 | -2.67 | 3.50 | 334 – 749 |
| 420.4 | 0.60 | 0.10 | -1.73 | 325 134 – |
| 440.4 | -3.21 | -18.45 | -5.05 | – – – |
| 460.4 | 2.28 | -4.74 | -1.15 | 695 – – |
| 480.4 | 1.29 | -0.70 | -0.92 | 545 – – |
| 500.4 | 2.18 | 2.15 | 1.70 | 740 734 653 |
| 520.4 | 2.99 | 5.13 | 2.95 | 900 1179 894 |
| 540.4 | 5.40 | 0.62 | 2.14 | 1256 425 791 |
| 560.4 | 1.52 | 0.82 | 2.18 | 690 507 828 |
| 580.4 | 0.29 | 3.55 | 3.95 | 314 1093 1153 |
| 600.4 | 4.05 | 4.43 | 8.94 | 1208 1264 1795 |
| 620.4 | 2.51 | 3.44 | 5.22 | 983 1151 1417 |
| 640.4 | 2.29 | 1.49 | 1.23 | 970 783 710 |
| 660.4 | 84.23 | 5.48 | 13.15 | 6061 1546 2395 |
| 680.4 | 2.33 | 2.50 | 2.14 | 1039 1077 994 |
| 700.4 | 2.70 | 2.77 | 2.51 | 1150 1166 1110 |
| 720.4 | 2.95 | 2.99 | 2.79 | 1238 1246 1202 |
| 740.4 | 3.17 | 3.19 | 3.02 | 1319 1323 1286 |
| 760.4 | 3.38 | 3.39 | 3.23 | 1398 1400 1366 |
| 780.4 | 3.59 | 3.59 | 3.43 | 1479 1479 1446 |
| 800.4 | 3.82 | 3.81 | 3.65 | 1564 1562 1528 |
| 820.4 | 4.08 | 4.05 | 3.87 | 1657 1651 1615 |
| 840.4 | 4.40 | 4.33 | 4.13 | 1763 1749 1708 |
| 860.4 | 4.82 | 4.68 | 4.44 | 1890 1862 1813 |
| 880.4 | 5.47 | 5.15 | 4.83 | 2060 1999 1935 |
| 900.4 | 6.82 | 5.90 | 5.35 | 2352 2187 2084 |
| 920.4 | -31.69 | -4.64 | 6.06 | – – 2265 |
| 940.4 | 1.74 | 8.04 | 7.37 | 1240 2666 2553 |
| 960.4 | -2.13 | -14.74 | 9.46 | – – 2954 |
| 980.4 | 29.45 | 52.28 | 178.13 | 5321 7089 13085 |
| 1000.4 | -1.71 | 12.22 | 6.12 | – 3497 2474 |
| 1020.4 | 4.25 | 23.24 | 1.24 | 2104 4919 1137 |
| 1040.4 | -4.39 | -5.88 | -9.11 | – – – |
| 1060.4 | 32.34 | -2.90 | 11.64 | 6030 – 3618 |
| 1080.4 | -11.18 | -14.62 | -0.31 | – – – |
| 1100.4 | -63.37 | -25.83 | -57.05 | – – – |
| 1120.4 | -0.37 | 0.22 | 9.72 | – 529 3494 |
| 1140.4 | 0.71 | 0.75 | 1.30 | 964 989 1302 |
| 1160.4 | -0.47 | 0.08 | -0.11 | – 332 – |
| 1180.4 | 0.30 | 0.52 | 0.04 | 647 850 247 |
| 1200.4 | 0.68 | 0.84 | 0.62 | 989 1099 943 |
| 1220.4 | 0.94 | 1.06 | 0.93 | 1183 1256 1174 |
| 1240.4 | 1.14 | 1.23 | 1.14 | 1324 1376 1327 |
| 1260.4 | 1.30 | 1.37 | 1.31 | 1437 1476 1445 |
| 1280.4 | 1.43 | 1.49 | 1.45 | 1531 1562 1543 |
| 1300.4 | 1.54 | 1.59 | 1.57 | 1614 1640 1628 |
| 1320.4 | 1.64 | 1.68 | 1.67 | 1689 1710 1704 |
| 1340.4 | 1.72 | 1.75 | 1.75 | 1757 1775 1773 |
| 1360.4 | 1.79 | 1.82 | 1.82 | 1820 1837 1837 |
| 1380.4 | 1.85 | 1.88 | 1.89 | 1880 1894 1897 |
| 1400.4 | 1.91 | 1.94 | 1.95 | 1936 1949 1954 |
| 1420.4 | 1.96 | 1.99 | 2.00 | 1990 2002 2009 |
| 1440.4 | 2.01 | 2.03 | 2.05 | 2042 2053 2061 |
| 1460.4 | 2.05 | 2.07 | 2.09 | 2092 2103 2112 |
| 1480.4 | 2.09 | 2.11 | 2.13 | 2141 2151 2161 |

Where some of the whole tensor's principal values are negative and others positive the crystal is hyperbolic, and guides light on cones. These are the ranges over which the number of negative values stays the same, leaving out those narrower than 3 cm⁻¹:

| From (cm⁻¹) | To (cm⁻¹) | Signs |
| --- | --- | --- |
| 93 | 97 | one principal value negative |
| 220 | 223 | one principal value negative |
| 248 | 252 | one principal value negative |
| 280 | 283 | one principal value negative |
| 306 | 310 | one principal value negative |
| 310 | 314 | one principal value negative |
| 315 | 326 | one principal value negative |
| 327 | 330 | two negative |
| 342 | 347 | two negative |
| 351 | 375 | two negative |
| 375 | 381 | one principal value negative |
| 382 | 385 | two negative |
| 390 | 394 | all three negative |
| 397 | 401 | two negative |
| 401 | 410 | two negative |
| 411 | 414 | two negative |
| 415 | 420 | two negative |
| 420 | 425 | one principal value negative |
| 440 | 443 | one principal value negative |
| 444 | 449 | one principal value negative |
| 460 | 463 | one principal value negative |
| 465 | 468 | one principal value negative |
| 528 | 534 | one principal value negative |
| 551 | 555 | one principal value negative |
| 575 | 582 | one principal value negative |
| 589 | 593 | one principal value negative |
| 611 | 615 | one principal value negative |
| 630 | 638 | one principal value negative |
| 932 | 938 | one principal value negative |
| 959 | 965 | one principal value negative |
| 981 | 986 | one principal value negative |
| 988 | 991 | one principal value negative |
| 999 | 1003 | one principal value negative |
| 1008 | 1012 | two negative |
| 1026 | 1035 | two negative |
| 1036 | 1042 | two negative |
| 1042 | 1045 | one principal value negative |
| 1049 | 1056 | all three negative |
| 1059 | 1065 | two negative |
| 1066 | 1071 | all three negative |
| 1071 | 1079 | two negative |
| 1081 | 1091 | one principal value negative |
| 1091 | 1100 | two negative |
| 1100 | 1107 | all three negative |
| 1107 | 1123 | two negative |
| 1123 | 1128 | two negative |
| 1128 | 1134 | all three negative |
| 1134 | 1139 | two negative |
| 1139 | 1143 | one principal value negative |
| 1143 | 1150 | two negative |
| 1150 | 1154 | one principal value negative |
| 1154 | 1159 | two negative |
| 1160 | 1169 | one principal value negative |
| 1170 | 1188 | one principal value negative |

A flat face binds a surface polariton near where ε rises through −1, and a small sphere resonates where it rises through −2. Taking each axis as if it were isotropic, and leaving out crossings that lie within 1 cm⁻¹ of a mode with strength along that axis:

| Axis | ε = −1 (cm⁻¹) | ε = −2 (cm⁻¹) |
| --- | --- | --- |
| x | 54, 187, 210, 221, 233, 261, 295, 311, 321, 331, 335, 344, 366, 377, 388, 395, 406, 466, 552, 579, 608, 629, 922, 937, 961, 989, 993, 997, 1001, 1020, 1030, 1042, 1072, 1083, 1098, 1118, 1134, 1148, 1157 | 54, 187, 210, 221, 233, 261, 295, 311, 321, 331, 335, 344, 365, 374, 388, 394, 399, 402, 465, 551, 578, 608, 922, 936, 960, 988, 993, 1000, 1020, 1029, 1042, 1071, 1083, 1097, 1112, 1131, 1146, 1155 |
| y | 143, 209, 230, 240, 244, 250, 262, 289, 299, 317, 329, 335, 342, 355, 369, 395, 408, 412, 417, 426, 472, 480, 533, 539, 590, 630, 962, 987, 993, 1016, 1023, 1031, 1042, 1072, 1089, 1096, 1112, 1126, 1145, 1155 | 143, 230, 240, 244, 250, 262, 288, 291, 299, 317, 328, 335, 342, 354, 369, 395, 405, 411, 416, 442, 462, 472, 479, 532, 590, 605, 629, 962, 987, 993, 1012, 1016, 1023, 1030, 1042, 1064, 1069, 1088, 1094, 1105, 1124, 1144 |
| z | 192, 200, 206, 220, 230, 336, 366, 372, 383, 395, 413, 423, 441, 460, 472, 480, 551, 607, 612, 634, 646, 983, 993, 1000, 1020, 1044, 1048, 1056, 1064, 1075, 1093, 1105, 1135, 1151, 1172 | 192, 200, 206, 220, 230, 336, 365, 370, 383, 393, 413, 420, 472, 480, 632, 646, 983, 993, 1000, 1023, 1044, 1047, 1055, 1063, 1070, 1092, 1104, 1133, 1147, 1171 |

With a break of under 0.5 cm⁻¹ taken as none, the widest band in which ε is under −1 is 347.6–365.8 cm⁻¹ along x, 1048.8–1064.8 cm⁻¹ along y and 340.0–365.9 cm⁻¹ along z. Such a band can end within 1 cm⁻¹ of a mode, and so at a crossing that the table leaves out.

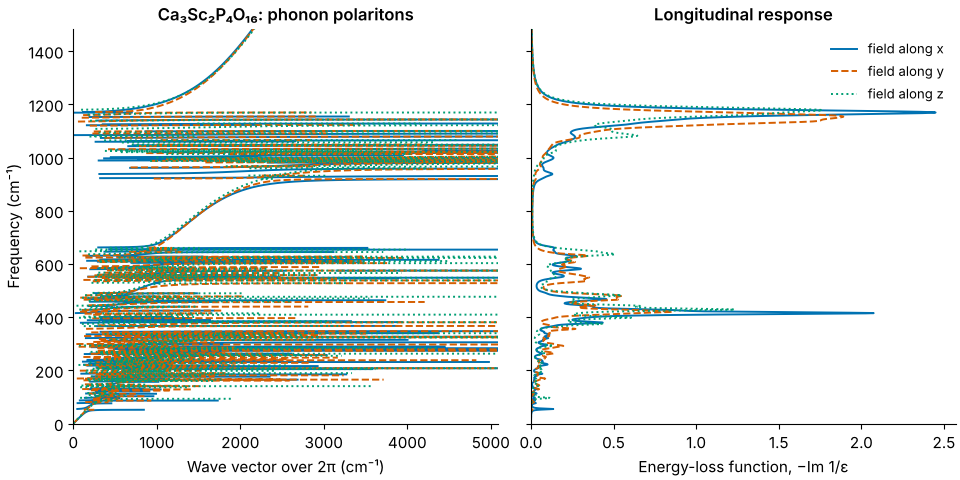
Left: the dispersion of light in polymorph F1 of Ca3Sc2P4O16, without damping, for a field along each Cartesian axis. No wave travels where a curve is missing. Right: the energy-loss function with the assumed widths, which peaks at the longitudinal frequencies.

The widest ranges over which it is hyperbolic without a break, on a grid with steps of 0.25 cm⁻¹, are 1134–1169, 351–385 and 1071–1100 cm⁻¹.
